# Raman spectra of a single crystal: Nb2V6SnO21, polymorph S2389

The nominal charges in Nb2V6SnO21 are Nb +5, V +5, Sn +2 and O -2.

The modes are from r²SCAN+rVV10 with a Hubbard U of 5.39 eV on V, and the response to a field from HSE06, in our DFT code. The log of the vibrations tells of the spins and the U.

A single crystal shows a mode's Raman tensor entry by entry. With the laser polarised along i and the analyser along j, a line's area goes as the square of the entry ij, summed over a degenerate mode's partners, times (ν₀ − ν)⁴ (n + 1)/ν, as in a powder. The tensors are those calculated for the Raman spectrum, in the Cartesian axes of the relaxed cell, and are printed in its log.

The largest area is that of the mode at 1015 cm⁻¹ (A) in the geometry xx, where the squared entry is 270.3920 Å⁴/amu. With that as 100, at 532 nm and 300 K, the areas are:

| cm⁻¹ | Symmetry | xx | yy | zz | yz | xz | xy |
| --- | --- | --- | --- | --- | --- | --- | --- |
| 53.8 | A | 6.1 | 0.4 | 0.6 | 0.0 | 0.0 | 0.6 |
| 60.5 | A | 0.3 | 0.1 | 0.0 | 0.0 | 0.0 | 0.0 |
| 63.2 | A | 0.2 | 0.0 | 0.0 | 0.0 | 0.0 | 0.0 |
| 66.9 | A | 0.5 | 0.2 | 0.0 | 0.0 | 1.4 | 1.4 |
| 68.7 | A | 22.0 | 1.4 | 1.6 | 0.4 | 0.1 | 1.4 |
| 73.9 | A | 0.1 | 0.5 | 0.1 | 0.6 | 0.3 | 0.0 |
| 77.8 | A | 1.9 | 0.1 | 0.2 | 0.0 | 0.0 | 0.9 |
| 80.4 | A | 5.2 | 1.7 | 0.1 | 0.1 | 0.1 | 0.8 |
| 81.5 | A | 0.6 | 1.2 | 0.4 | 0.1 | 0.0 | 2.4 |
| 83.5 | A | 0.0 | 0.0 | 0.1 | 0.3 | 0.6 | 0.0 |
| 86.2 | A | 0.8 | 0.0 | 0.1 | 0.0 | 0.0 | 0.2 |
| 91.2 | A | 1.5 | 0.2 | 0.2 | 0.0 | 0.1 | 0.3 |
| 96.2 | A | 0.2 | 0.7 | 0.1 | 0.1 | 0.4 | 0.0 |
| 96.3 | A | 0.1 | 0.4 | 2.0 | 0.1 | 0.5 | 0.1 |
| 98.0 | A | 0.4 | 0.3 | 0.4 | 0.0 | 0.0 | 0.3 |
| 101.8 | A | 0.2 | 0.0 | 0.1 | 0.0 | 0.0 | 0.0 |
| 105.3 | A | 0.1 | 0.0 | 0.0 | 0.0 | 0.0 | 0.0 |
| 111.6 | A | 4.0 | 0.2 | 0.0 | 0.1 | 0.1 | 0.1 |
| 112.5 | A | 0.6 | 0.0 | 0.2 | 0.1 | 0.0 | 0.5 |
| 117.8 | A | 0.0 | 0.7 | 0.0 | 0.0 | 0.0 | 0.2 |
| 122.0 | A | 8.4 | 0.2 | 3.6 | 0.4 | 0.4 | 1.8 |
| 125.1 | A | 0.0 | 0.1 | 0.0 | 0.0 | 0.0 | 0.0 |
| 127.7 | A | 0.3 | 1.5 | 0.2 | 0.0 | 0.1 | 1.2 |
| 131.4 | A | 2.0 | 0.1 | 2.0 | 0.2 | 0.0 | 0.0 |
| 132.6 | A | 0.0 | 1.5 | 0.8 | 0.0 | 0.0 | 0.0 |
| 136.3 | A | 0.0 | 0.0 | 0.2 | 0.0 | 0.0 | 0.1 |
| 139.2 | A | 1.4 | 0.4 | 0.1 | 0.0 | 0.1 | 0.0 |
| 140.8 | A | 0.6 | 0.4 | 0.0 | 0.0 | 0.0 | 0.1 |
| 142.8 | A | 0.0 | 0.9 | 0.0 | 0.1 | 0.0 | 0.0 |
| 146.3 | A | 0.0 | 0.1 | 0.3 | 0.0 | 0.0 | 0.1 |
| 153.9 | A | 2.3 | 0.1 | 0.7 | 0.1 | 0.0 | 0.4 |
| 157.3 | A | 0.6 | 0.1 | 2.0 | 0.1 | 0.0 | 0.0 |
| 159.3 | A | 6.6 | 0.1 | 1.2 | 0.1 | 0.4 | 0.3 |
| 161.5 | A | 3.4 | 0.1 | 0.1 | 0.1 | 0.1 | 0.1 |
| 163.5 | A | 1.9 | 0.4 | 0.0 | 0.0 | 0.0 | 0.0 |
| 166.0 | A | 0.3 | 0.0 | 0.0 | 0.0 | 0.0 | 0.0 |
| 167.9 | A | 1.3 | 0.1 | 0.0 | 0.0 | 0.0 | 0.1 |
| 173.4 | A | 11.0 | 0.1 | 0.5 | 0.7 | 0.7 | 0.5 |
| 174.3 | A | 2.9 | 0.0 | 0.0 | 0.8 | 0.6 | 0.1 |
| 176.8 | A | 2.2 | 0.0 | 0.1 | 0.0 | 0.0 | 0.2 |
| 181.4 | A | 0.1 | 0.1 | 0.3 | 0.2 | 0.4 | 0.0 |
| 185.2 | A | 0.9 | 0.0 | 0.0 | 0.2 | 0.4 | 0.0 |
| 189.6 | A | 0.3 | 0.1 | 0.3 | 0.0 | 0.0 | 0.1 |
| 192.7 | A | 0.1 | 0.0 | 0.0 | 0.0 | 0.0 | 0.0 |
| 194.2 | A | 9.5 | 0.3 | 5.0 | 0.3 | 0.2 | 1.0 |
| 197.7 | A | 0.7 | 0.0 | 0.8 | 0.0 | 0.2 | 0.4 |
| 199.1 | A | 2.4 | 1.2 | 0.1 | 0.0 | 0.3 | 0.3 |
| 203.7 | A | 2.5 | 0.8 | 2.3 | 0.1 | 0.0 | 0.2 |
| 206.4 | A | 0.0 | 0.1 | 2.1 | 0.0 | 0.0 | 0.0 |
| 209.8 | A | 0.0 | 0.1 | 0.5 | 0.0 | 0.1 | 0.2 |
| 213.4 | A | 1.2 | 0.1 | 0.3 | 0.0 | 0.0 | 0.6 |
| 215.3 | A | 0.3 | 0.0 | 0.1 | 0.2 | 0.2 | 0.4 |
| 216.7 | A | 1.1 | 1.4 | 1.0 | 0.2 | 0.4 | 1.3 |
| 221.5 | A | 0.0 | 0.3 | 0.0 | 1.2 | 0.5 | 1.0 |
| 223.9 | A | 1.2 | 1.7 | 2.0 | 0.0 | 0.0 | 0.1 |
| 226.4 | A | 0.2 | 0.0 | 0.5 | 1.8 | 0.4 | 0.3 |
| 229.5 | A | 0.2 | 0.2 | 0.1 | 0.0 | 0.0 | 0.0 |
| 234.4 | A | 0.1 | 0.0 | 0.0 | 0.0 | 0.0 | 0.0 |
| 236.0 | A | 0.1 | 0.0 | 2.5 | 0.1 | 0.0 | 0.0 |
| 237.8 | A | 3.2 | 0.2 | 6.4 | 0.2 | 0.1 | 0.3 |
| 239.1 | A | 5.8 | 1.0 | 0.1 | 0.7 | 0.3 | 2.0 |
| 240.9 | A | 0.3 | 0.0 | 1.3 | 0.5 | 0.1 | 0.3 |
| 242.9 | A | 3.5 | 0.0 | 3.1 | 0.0 | 0.1 | 0.2 |
| 246.9 | A | 0.0 | 0.1 | 1.6 | 0.2 | 0.1 | 0.2 |
| 249.6 | A | 0.3 | 0.0 | 1.8 | 0.5 | 0.5 | 0.0 |
| 252.8 | A | 0.1 | 0.1 | 0.7 | 0.5 | 0.2 | 0.0 |
| 255.2 | A | 2.5 | 1.9 | 0.1 | 0.5 | 0.2 | 0.2 |
| 257.7 | A | 0.2 | 0.2 | 0.5 | 0.1 | 0.0 | 0.1 |
| 263.4 | A | 0.1 | 0.0 | 0.4 | 0.0 | 0.1 | 0.0 |
| 269.0 | A | 0.0 | 0.2 | 0.1 | 0.0 | 0.2 | 0.0 |
| 270.4 | A | 0.0 | 3.2 | 0.1 | 0.2 | 0.1 | 0.0 |
| 273.8 | A | 3.2 | 0.9 | 3.7 | 0.5 | 0.6 | 0.0 |
| 276.2 | A | 0.8 | 0.5 | 0.4 | 0.3 | 0.7 | 0.1 |
| 277.1 | A | 0.0 | 1.4 | 0.1 | 0.9 | 0.1 | 0.0 |
| 282.2 | A | 4.8 | 1.9 | 0.0 | 0.0 | 0.4 | 0.0 |
| 284.4 | A | 0.0 | 0.0 | 0.1 | 0.4 | 0.1 | 0.0 |
| 288.6 | A | 1.1 | 0.6 | 0.5 | 0.0 | 1.0 | 0.1 |
| 289.2 | A | 2.7 | 0.1 | 1.9 | 0.2 | 0.5 | 0.5 |
| 293.6 | A | 3.2 | 0.3 | 0.7 | 0.0 | 0.1 | 0.1 |
| 296.5 | A | 5.7 | 0.1 | 0.1 | 0.0 | 1.4 | 0.1 |
| 298.6 | A | 2.0 | 0.0 | 0.6 | 0.0 | 0.2 | 0.3 |
| 304.7 | A | 1.1 | 0.1 | 1.3 | 0.0 | 0.1 | 0.0 |
| 305.5 | A | 4.1 | 2.3 | 1.0 | 0.4 | 0.1 | 2.0 |
| 308.7 | A | 3.1 | 0.1 | 0.0 | 0.6 | 0.0 | 0.4 |
| 309.4 | A | 0.4 | 7.8 | 0.4 | 0.0 | 0.0 | 0.2 |
| 311.1 | A | 7.9 | 3.8 | 12.5 | 0.3 | 0.8 | 4.3 |
| 313.2 | A | 0.8 | 1.6 | 0.2 | 0.0 | 0.3 | 0.0 |
| 317.2 | A | 1.9 | 1.1 | 0.6 | 0.1 | 0.2 | 0.2 |
| 317.8 | A | 0.0 | 0.5 | 0.0 | 0.0 | 0.0 | 0.0 |
| 320.2 | A | 2.0 | 4.2 | 0.8 | 0.1 | 0.1 | 1.5 |
| 323.0 | A | 2.5 | 0.0 | 2.6 | 0.1 | 2.7 | 0.3 |
| 327.7 | A | 0.1 | 0.1 | 0.0 | 0.2 | 0.1 | 0.0 |
| 329.4 | A | 0.0 | 0.0 | 0.3 | 0.0 | 0.0 | 0.0 |
| 335.1 | A | 0.4 | 2.3 | 2.3 | 0.3 | 0.0 | 0.2 |
| 338.7 | A | 0.1 | 0.2 | 1.1 | 0.5 | 0.0 | 0.0 |
| 342.8 | A | 1.2 | 0.0 | 2.6 | 0.3 | 0.3 | 0.3 |
| 346.6 | A | 0.1 | 1.2 | 0.5 | 0.7 | 2.0 | 0.4 |
| 349.4 | A | 0.2 | 0.0 | 0.0 | 0.1 | 0.0 | 0.2 |
| 351.9 | A | 0.0 | 1.4 | 0.2 | 0.0 | 0.5 | 0.1 |
| 353.5 | A | 0.1 | 2.2 | 1.2 | 0.2 | 0.1 | 0.4 |
| 361.3 | A | 0.8 | 4.3 | 0.0 | 0.1 | 0.1 | 0.0 |
| 363.8 | A | 0.1 | 1.3 | 0.3 | 0.0 | 0.0 | 1.5 |
| 369.2 | A | 0.5 | 2.5 | 0.0 | 0.1 | 1.1 | 0.5 |
| 370.7 | A | 0.4 | 1.8 | 0.2 | 0.0 | 0.6 | 0.0 |
| 373.8 | A | 0.8 | 0.2 | 3.0 | 0.6 | 0.0 | 0.1 |
| 380.4 | A | 1.1 | 3.5 | 0.3 | 0.0 | 1.5 | 0.1 |
| 385.5 | A | 3.6 | 2.7 | 1.7 | 0.0 | 0.1 | 1.5 |
| 386.4 | A | 0.5 | 0.3 | 0.9 | 0.0 | 2.4 | 0.5 |
| 388.2 | A | 3.4 | 0.1 | 0.0 | 0.4 | 0.6 | 0.2 |
| 391.3 | A | 0.8 | 1.1 | 2.1 | 0.2 | 1.4 | 0.8 |
| 393.2 | A | 0.0 | 0.6 | 0.2 | 0.5 | 1.8 | 0.0 |
| 397.5 | A | 2.4 | 3.1 | 0.1 | 0.2 | 6.3 | 0.0 |
| 401.2 | A | 0.9 | 1.0 | 0.0 | 0.0 | 0.0 | 0.1 |
| 404.2 | A | 2.3 | 0.7 | 0.7 | 0.3 | 0.6 | 0.9 |
| 405.1 | A | 1.8 | 0.0 | 0.6 | 0.5 | 0.3 | 0.3 |
| 411.7 | A | 0.5 | 0.0 | 0.6 | 0.0 | 1.1 | 0.2 |
| 420.0 | A | 0.0 | 1.4 | 0.0 | 0.0 | 0.5 | 0.0 |
| 420.7 | A | 7.4 | 0.1 | 2.4 | 0.1 | 0.2 | 1.5 |
| 428.0 | A | 6.6 | 2.2 | 1.8 | 0.2 | 0.0 | 0.0 |
| 432.2 | A | 2.6 | 0.9 | 1.5 | 0.0 | 0.0 | 0.0 |
| 434.1 | A | 0.0 | 0.2 | 0.2 | 0.1 | 0.0 | 0.0 |
| 435.8 | A | 2.0 | 2.1 | 0.4 | 0.0 | 0.4 | 0.1 |
| 442.8 | A | 0.4 | 1.7 | 0.3 | 0.0 | 0.1 | 0.0 |
| 447.7 | A | 0.0 | 0.5 | 0.2 | 0.1 | 0.0 | 0.0 |
| 451.9 | A | 2.3 | 1.9 | 11.3 | 0.9 | 0.9 | 0.0 |
| 459.4 | A | 0.1 | 0.0 | 0.0 | 0.1 | 0.0 | 0.0 |
| 464.0 | A | 1.5 | 1.2 | 2.2 | 0.1 | 0.3 | 0.2 |
| 466.7 | A | 8.8 | 3.5 | 5.4 | 0.0 | 0.0 | 0.0 |
| 480.5 | A | 0.7 | 0.1 | 1.5 | 0.0 | 0.1 | 0.0 |
| 489.8 | A | 1.1 | 0.0 | 1.2 | 0.4 | 0.3 | 0.0 |
| 495.9 | A | 1.7 | 0.1 | 1.2 | 0.6 | 1.9 | 0.0 |
| 502.1 | A | 0.1 | 0.0 | 0.0 | 0.3 | 0.4 | 0.0 |
| 510.8 | A | 0.0 | 0.1 | 0.3 | 0.0 | 0.0 | 0.0 |
| 511.9 | A | 0.2 | 0.2 | 0.5 | 0.4 | 0.4 | 0.0 |
| 534.6 | A | 0.2 | 1.4 | 6.7 | 0.3 | 0.2 | 0.1 |
| 645.8 | A | 0.1 | 0.0 | 0.1 | 0.0 | 0.0 | 0.0 |
| 659.2 | A | 0.1 | 0.3 | 0.0 | 0.0 | 0.0 | 0.0 |
| 670.5 | A | 0.4 | 3.7 | 0.0 | 0.3 | 0.0 | 0.0 |
| 672.3 | A | 2.2 | 1.1 | 0.2 | 0.0 | 0.0 | 0.2 |
| 687.8 | A | 0.4 | 0.2 | 0.0 | 0.0 | 0.0 | 0.2 |
| 701.1 | A | 9.1 | 0.1 | 0.6 | 0.0 | 0.2 | 1.9 |
| 727.6 | A | 0.1 | 12.6 | 0.0 | 0.2 | 0.0 | 0.7 |
| 733.5 | A | 0.2 | 12.6 | 0.0 | 0.1 | 0.1 | 1.4 |
| 741.7 | A | 0.0 | 14.9 | 6.4 | 0.0 | 0.3 | 2.7 |
| 756.6 | A | 1.0 | 0.0 | 8.8 | 0.1 | 1.7 | 0.3 |
| 765.6 | A | 2.2 | 2.0 | 0.3 | 0.0 | 0.0 | 0.1 |
| 768.2 | A | 0.0 | 0.2 | 0.0 | 0.0 | 0.0 | 0.1 |
| 771.9 | A | 16.0 | 4.8 | 1.1 | 0.1 | 0.7 | 8.4 |
| 785.8 | A | 9.4 | 0.1 | 0.5 | 0.1 | 0.0 | 2.4 |
| 789.7 | A | 1.5 | 0.3 | 0.0 | 0.2 | 0.6 | 0.3 |
| 806.8 | A | 3.9 | 0.1 | 0.1 | 1.4 | 3.0 | 0.0 |
| 816.7 | A | 5.2 | 0.0 | 1.3 | 0.4 | 0.7 | 0.3 |
| 820.1 | A | 5.2 | 0.1 | 0.3 | 0.0 | 0.0 | 0.3 |
| 823.4 | A | 0.0 | 0.0 | 2.5 | 0.2 | 1.4 | 0.0 |
| 835.1 | A | 6.2 | 1.1 | 0.0 | 0.2 | 0.9 | 2.9 |
| 842.6 | A | 3.6 | 1.1 | 2.1 | 0.0 | 0.0 | 3.0 |
| 853.5 | A | 0.1 | 1.2 | 0.4 | 0.7 | 1.6 | 0.0 |
| 855.0 | A | 4.4 | 2.8 | 0.7 | 0.2 | 0.4 | 2.7 |
| 881.6 | A | 0.0 | 0.0 | 0.2 | 0.0 | 0.3 | 0.0 |
| 889.5 | A | 0.1 | 0.0 | 0.2 | 0.0 | 0.0 | 0.0 |
| 930.0 | A | 0.0 | 1.7 | 0.3 | 0.0 | 0.0 | 1.1 |
| 933.4 | A | 0.1 | 0.0 | 3.5 | 0.1 | 0.3 | 0.6 |
| 935.8 | A | 1.2 | 3.2 | 0.1 | 0.9 | 4.8 | 1.7 |
| 948.4 | A | 7.8 | 5.2 | 11.0 | 0.2 | 1.2 | 0.1 |
| 955.4 | A | 5.7 | 4.7 | 13.3 | 1.5 | 6.2 | 0.3 |
| 972.1 | A | 1.0 | 0.0 | 0.0 | 0.0 | 0.0 | 0.0 |
| 973.6 | A | 13.5 | 4.7 | 2.3 | 0.1 | 0.5 | 0.1 |
| 974.9 | A | 0.2 | 0.2 | 0.1 | 0.1 | 0.1 | 0.0 |
| 979.2 | A | 0.1 | 0.4 | 0.3 | 0.0 | 0.1 | 0.1 |
| 979.6 | A | 12.3 | 9.1 | 10.5 | 0.0 | 0.5 | 0.0 |
| 983.9 | A | 24.5 | 26.4 | 36.6 | 0.1 | 2.1 | 0.1 |
| 988.3 | A | 1.9 | 0.4 | 1.2 | 0.1 | 0.0 | 0.1 |
| 999.0 | A | 1.2 | 0.0 | 1.0 | 0.0 | 0.0 | 0.1 |
| 1004.2 | A | 2.0 | 7.8 | 3.8 | 0.6 | 0.3 | 0.0 |
| 1008.6 | A | 0.0 | 9.2 | 8.6 | 1.7 | 0.0 | 0.0 |
| 1015.1 | A | 100.0 | 1.2 | 10.8 | 4.0 | 6.6 | 2.4 |
| 1018.0 | A | 27.0 | 35.8 | 73.8 | 4.4 | 0.0 | 0.1 |

The polar modes' values are for transverse waves, and a geometry that makes a longitudinal or an oblique wave would shift them.

The Raman tensors are static ones, which hold for a laser well below the crystal's electronic transitions. On its k-mesh, r²SCAN+rVV10+U gives 2.70 eV for both the gap and the smallest direct gap. The HSE06 run for the field gives a gap of 2.29 eV on its own mesh. The laser's 2.33 eV lies within the range of these gaps, so the light may be absorbed, and the scattering may be resonant or nearly so.

These gaps are only a guide to where absorption starts, since semilocal functionals tend to make gaps too small, a k-mesh can miss the band edges, and excitons are left out. The modes' frequencies and symmetries don't depend on the laser, but the strengths are those of scattering far from resonance, and a spectrum measured with this laser may have different ones.

A band gap doesn't give the energies of any transitions within the d shell of V, which can lie below it. One near the laser's energy could change the lines' strengths.

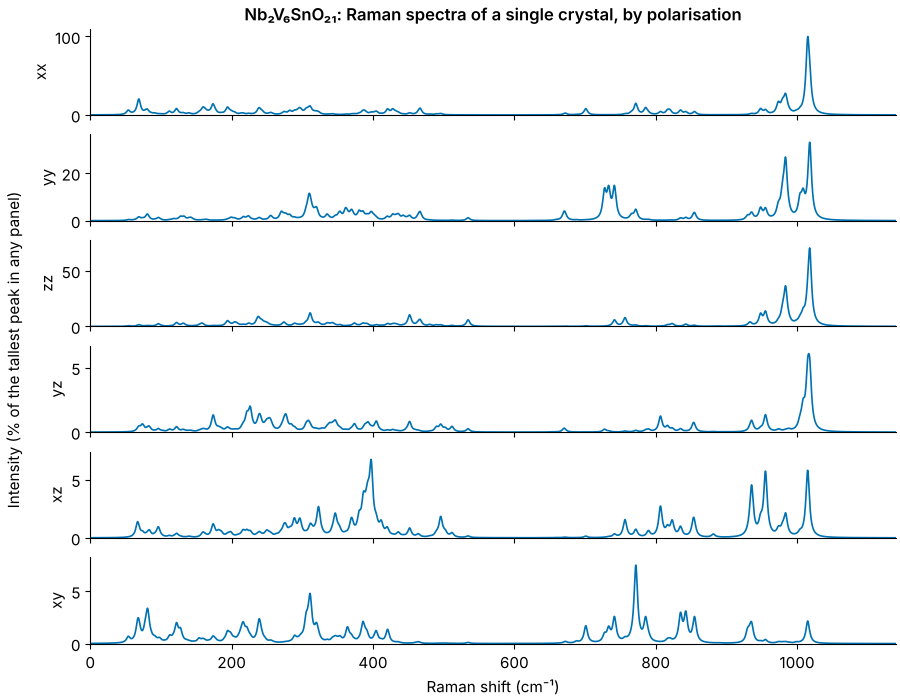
The Raman spectra of a single crystal of polymorph S2389 of Nb2V6SnO21 at 532 nm and 300 K, with resonance left out. Each panel's two letters are the Cartesian axes along which the incoming and the scattered light are polarised, and each has its own scale. Lines are drawn 6 cm⁻¹ wide.
